# Thermoelectric transport: TaTlRuO5, polymorph S9

The bands are VASP's, in r²SCAN, with a Hubbard U where the polymorph has one.

The nominal charges in TaTlRuO5 are Ta +5, Tl +1, Ru +4 and O -2.

## Thermoelectric transport in TaTlRuO5 (S9)

The values are those of state S9, which stands for the polymorph. The bands, and any rates of scattering, are those of the calculation of the carriers.

### From the bands alone

The Seebeck coefficient S is the mean entropy that a carrier takes with it, over its charge. It depends on how the time between collisions changes with energy, and not on its size, so with few carriers, all of one kind, the bands nearly settle it. Rigid bands are filled to each doping. Two simple models show how much it hangs on the scattering: one time for all carriers, and a rate in proportion to the density of states, as sound waves give. σ/τ is the conductivity for each second of that one time. A mean S is tr(σS)/tr σ, in which each direction counts by its conductivity, so off-diagonal terms can put it outside the three entries shown. The second model's rate can turn the sign of S, which is that model's doing and no prediction. Where heat excites about as many carriers as the doping gives, electrons and holes cancel in S, which then hangs on the gap and on the ratio of their times.

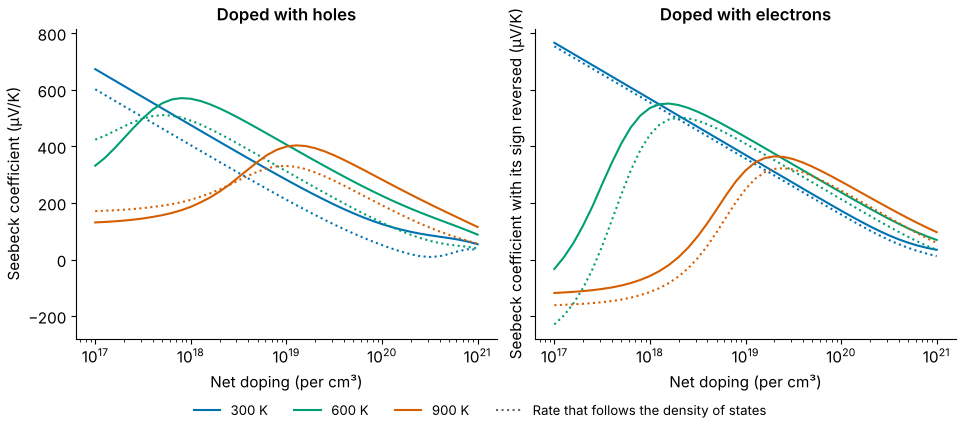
The Seebeck coefficient of TaTlRuO5 (S9) from its bands alone, for grains side by side. Solid lines give every carrier the same time between collisions, and dotted ones a rate of scattering in proportion to the density of states.

With holes, BoltzTraP2's sums give the following, with S in μV/K:

| T (K) | Net doping per cm³ | Fermi level into the band (eV) | S xx | S yy | S zz | Mean S | Mean S in the second model | σ/τ (S/(m s)) |
| --- | --- | --- | --- | --- | --- | --- | --- | --- |
| 300 | 10¹⁷ | −0.139 | +692 | +662 | +689 | +673 | +602 | 5.41×10¹⁵ |
| 300 | 3×10¹⁷ | −0.110 | +597 | +567 | +594 | +578 | +507 | 1.62×10¹⁶ |
| 300 | 10¹⁸ | −0.079 | +494 | +464 | +491 | +475 | +404 | 5.39×10¹⁶ |
| 300 | 3×10¹⁸ | −0.050 | +400 | +370 | +398 | +382 | +311 | 1.61×10¹⁷ |
| 300 | 10¹⁹ | −0.016 | +301 | +270 | +299 | +282 | +211 | 5.27×10¹⁷ |
| 300 | 3×10¹⁹ | +0.019 | +218 | +184 | +218 | +198 | +127 | 1.51×10¹⁸ |
| 300 | 10²⁰ | +0.069 | +148 | +105 | +150 | +125 | +51 | 4.39×10¹⁸ |
| 300 | 3×10²⁰ | +0.132 | +113 | +62 | +104 | +87 | +9 | 1.04×10¹⁹ |
| 300 | 10²¹ | +0.230 | +58 | +46 | +60 | +54 | +35 | 2.74×10¹⁹ |
| 600 | 10¹⁷ | −0.300 | −101 | +432 | +736 | +332 | +424 | 1.34×10¹⁶ |
| 600 | 3×10¹⁷ | −0.277 | +191 | +534 | +704 | +492 | +496 | 1.78×10¹⁶ |
| 600 | 10¹⁸ | −0.227 | +523 | +553 | +626 | +568 | +491 | 4.13×10¹⁶ |
| 600 | 3×10¹⁸ | −0.172 | +527 | +478 | +535 | +505 | +412 | 1.17×10¹⁷ |
| 600 | 10¹⁹ | −0.109 | +437 | +378 | +433 | +406 | +312 | 3.86×10¹⁷ |
| 600 | 3×10¹⁹ | −0.049 | +347 | +287 | +342 | +316 | +221 | 1.13×10¹⁸ |
| 600 | 10²⁰ | +0.022 | +255 | +196 | +249 | +225 | +130 | 3.54×10¹⁸ |
| 600 | 3×10²⁰ | +0.100 | +180 | +129 | +174 | +156 | +68 | 9.34×10¹⁸ |
| 600 | 10²¹ | +0.217 | +98 | +71 | +97 | +88 | +39 | 2.55×10¹⁹ |
| 900 | 10¹⁷ | −0.313 | −167 | +196 | +567 | +131 | +171 | 1.75×10¹⁷ |
| 900 | 3×10¹⁷ | −0.311 | −154 | +207 | +566 | +144 | +181 | 1.76×10¹⁷ |
| 900 | 10¹⁸ | −0.303 | −109 | +242 | +560 | +186 | +211 | 1.82×10¹⁷ |
| 900 | 3×10¹⁸ | −0.282 | +25 | +318 | +543 | +285 | +276 | 2.07×10¹⁷ |
| 900 | 10¹⁹ | −0.224 | +306 | +389 | +485 | +399 | +331 | 3.60×10¹⁷ |
| 900 | 3×10¹⁹ | −0.144 | +379 | +345 | +401 | +372 | +282 | 9.26×10¹⁷ |
| 900 | 10²⁰ | −0.046 | +306 | +253 | +302 | +282 | +192 | 2.93×10¹⁸ |
| 900 | 3×10²⁰ | +0.055 | +221 | +172 | +215 | +200 | +116 | 8.11×10¹⁸ |
| 900 | 10²¹ | +0.193 | +130 | +93 | +125 | +115 | +56 | 2.26×10¹⁹ |

With four different tenths of the k-points left out of the fit, the mean S at 300 K and 10¹⁹ holes per cm³ is +282.3, +280.6, +282.9 and +285.6.

With electrons, BoltzTraP2's sums give the following, with S in μV/K:

| T (K) | Net doping per cm³ | Fermi level into the band (eV) | S xx | S yy | S zz | Mean S | Mean S in the second model | σ/τ (S/(m s)) |
| --- | --- | --- | --- | --- | --- | --- | --- | --- |
| 300 | 10¹⁷ | −0.180 | −768 | −763 | −739 | −766 | −754 | 2.48×10¹⁵ |
| 300 | 3×10¹⁷ | −0.151 | −674 | −668 | −645 | −672 | −659 | 7.44×10¹⁵ |
| 300 | 10¹⁸ | −0.120 | −570 | −565 | −541 | −568 | −555 | 2.48×10¹⁶ |
| 300 | 3×10¹⁸ | −0.091 | −475 | −470 | −446 | −473 | −461 | 7.44×10¹⁶ |
| 300 | 10¹⁹ | −0.059 | −371 | −366 | −342 | −370 | −357 | 2.47×10¹⁷ |
| 300 | 3×10¹⁹ | −0.028 | −277 | −271 | −247 | −275 | −262 | 7.39×10¹⁷ |
| 300 | 10²⁰ | +0.012 | −175 | −168 | −144 | −173 | −159 | 2.41×10¹⁸ |
| 300 | 3×10²⁰ | +0.069 | −91 | −84 | −77 | −89 | −73 | 6.73×10¹⁸ |
| 300 | 10²¹ | +0.199 | −31 | −39 | −103 | −34 | −12 | 1.78×10¹⁹ |
| 600 | 10¹⁷ | −0.350 | −393 | +195 | +759 | +33 | +229 | 1.18×10¹⁶ |
| 600 | 3×10¹⁷ | −0.327 | −542 | −90 | +756 | −248 | −28 | 1.28×10¹⁶ |
| 600 | 10¹⁸ | −0.278 | −602 | −484 | +529 | −536 | −441 | 2.45×10¹⁶ |
| 600 | 3×10¹⁸ | −0.222 | −535 | −517 | −141 | −526 | −493 | 6.71×10¹⁶ |
| 600 | 10¹⁹ | −0.159 | −435 | −431 | −410 | −433 | −410 | 2.21×10¹⁷ |
| 600 | 3×10¹⁹ | −0.100 | −340 | −338 | −363 | −340 | −317 | 6.59×10¹⁷ |
| 600 | 10²⁰ | −0.030 | −238 | −236 | −274 | −237 | −213 | 2.15×10¹⁸ |
| 600 | 3×10²⁰ | +0.049 | −147 | −149 | −212 | −148 | −121 | 6.11×10¹⁸ |
| 600 | 10²¹ | +0.188 | −62 | −82 | −155 | −69 | −34 | 1.68×10¹⁹ |
| 900 | 10¹⁷ | −0.360 | −180 | +185 | +568 | +118 | +161 | 1.74×10¹⁷ |
| 900 | 3×10¹⁷ | −0.358 | −192 | +174 | +570 | +105 | +152 | 1.73×10¹⁷ |
| 900 | 10¹⁸ | −0.350 | −231 | +132 | +574 | +58 | +115 | 1.71×10¹⁷ |
| 900 | 3×10¹⁸ | −0.328 | −318 | +7 | +580 | −72 | +4 | 1.73×10¹⁷ |
| 900 | 10¹⁹ | −0.270 | −408 | −272 | +518 | −315 | −249 | 2.50×10¹⁷ |
| 900 | 3×10¹⁹ | −0.190 | −369 | −353 | +96 | −357 | −320 | 6.02×10¹⁷ |
| 900 | 10²⁰ | −0.091 | −274 | −280 | −283 | −276 | −244 | 1.92×10¹⁸ |
| 900 | 3×10²⁰ | +0.012 | −182 | −193 | −273 | −186 | −153 | 5.46×10¹⁸ |
| 900 | 10²¹ | +0.167 | −89 | −109 | −189 | −97 | −59 | 1.53×10¹⁹ |

With four different tenths of the k-points left out of the fit, the mean S at 300 K and 10¹⁹ electrons per cm³ is −369.6, −369.6, −369.5 and −369.5.

### Limits

The error bar on a Seebeck coefficient from the bands alone is its largest change when a tenth of the k-points is left out of the fit. That covers the sampling alone, and not the functional or the model. Along [0 0 −1] the electrons' mass is over 3, so their motion that way would be by hopping, and band transport's values along it aren't to be believed. Two of the electrons' bands meet within 0.1 eV of the edge. The series rounds such a crossing, which can move the mass by more than its error bar. U − J is 2.3 eV on Ru d, as fixed by matching half of HSE06's gap in this compound. In the run that relaxed it, with no Hubbard term, the cell was a metal. The moments were started opposed, as in the lowest of the calculated orders that fit this cell, with a net 0 μB, and the cell ended with 0.0. That state is kept at every temperature. Any open shell's filling is the one in which the run settled, and wasn't compared with others. No power factor is given. Moments that heat has disordered would scatter the carriers and change their bands, which this calculation leaves out. The bands are taken as rigid, and as they are at 0 K. Whether the crystal can be doped so far, or survives these temperatures, isn't decided here.
